# Growing a film: the amorphous limit and substrates: K2TlAgHg2Sb6O18, polymorph F1

The nominal charges in K2TlAgHg2Sb6O18 are K +1, Tl +1, Ag +1, Hg +1, Sb +5 and O -2.

Five copies of S1, of 120 atoms each, were melted in the learned potential at 3200 K, which is superheated and no melting point, and held there for 8 ps. Each liquid was relaxed as it stood, and also cooled from 2400 to 640 K at 55 K/ps and then relaxed.

To melt it, the crystal was expanded and heated in steps. The slowest element's mean square displacement in each step, as the median of the five, and then in each held liquid over its second half:
```
1200 K  0.59 Å²
1600 K  0.72 Å²
2000 K  0.99 Å²
2500 K  2.18 Å²
3200 K  8.19 Å²
in the liquids: 12.1 9.8 13.0 12.1 13.2 Å²
```

Energies in meV/atom at 0 K. Strongest Bragg peak (S1 has 0.55; above 0.5 not counted as a glass). Share of the nominal anions bonded to another one.
```
melt  quench   E - E(S1)  V/V(S1)  Bragg peak  paired anions
   1  at once     +307.7     1.19        0.14           0.07
   2  at once     +299.7     1.20        0.13           0.06
   3  at once     +281.0     1.19        0.11           0.03
   4  at once     +277.4     1.22        0.14           0.08
   5  at once     +285.8     1.16        0.14           0.03
   1  cooled      +231.8     1.23        0.13           0.06
   2  cooled      +245.7     1.28        0.18           0.06
   3  cooled      +204.7     1.21        0.13           0.00
   4  cooled      +170.3     1.18        0.12           0.00
   5  cooled      +211.9     1.22        0.12           0.03
at once: 5 glasses, lowest +277.4, mean +290.3, standard deviation 12.9
cooled: 5 glasses, lowest +170.3, mean +212.9, standard deviation 28.8
```

The samples are small and were cooled in picoseconds, so a real amorphous film would lie lower, and the limit is an upper bound. The standard deviation is between melts, and leaves out the error of the potential. Only lattices were compared, with nothing calculated of the interface or of reactions at it. Matches in large cells often arise by chance.

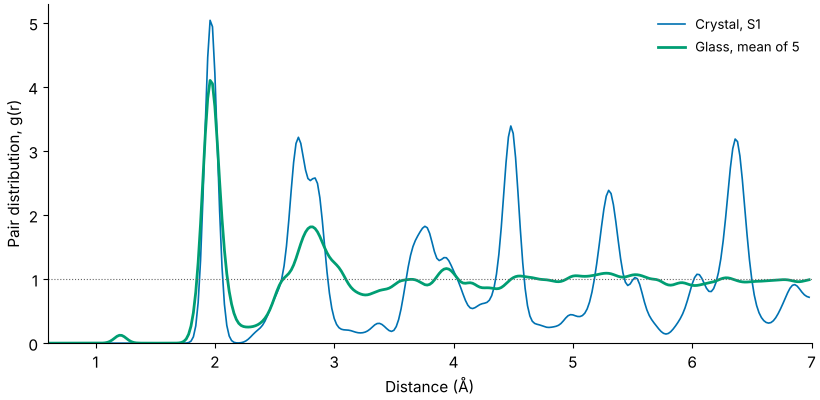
The pair distribution of all atoms in S1 and in the cooled glasses, broadened by 0.05 Å.

Each close polymorph's matches follow. Planes are indexed in the conventional cell on the first line, and a positive strain stretches the film.

```
F1: P1, a b c 7.378 10.383 12.747, angles 65.9 73.2 89.9, from DFT, at this ordering's positions with shared sites taken as one
substrate  face        film plane  cells, film:substrate  area (Å²)  film's strains (%)
InP        (1 1 0)     (0 0 1)                       1:3       73.5  -1.79 -2.30
MgO        (1 1 0)     (0 0 1)                       1:6       74.4  -1.22 -1.73
BaF2       (1 1 0)     (0 0 1)                       1:3       80.6  +2.87 +2.34
substrates that match: 3 of 29
```

```
F1-3: Cc, a b c 23.226 10.439 7.344, angles 90.0 108.1 90.0, from DFT
substrate  face        film plane  cells, film:substrate  area (Å²)  film's strains (%)
InP        (1 1 0)     (1 0 0)                       1:3       73.5  -1.83 -2.33
MgO        (1 1 0)     (1 0 0)                       1:6       74.4  -1.26 -1.76
BaF2       (1 1 0)     (1 0 0)                       1:3       80.6  +2.83 +2.31
substrates that match: 3 of 29
```

```
S33: P1, a b c 7.391 10.379 12.728, angles 114.0 106.4 90.1, from DFT
substrate  face        film plane  cells, film:substrate  area (Å²)  film's strains (%)
InP        (1 1 0)     (0 0 1)                       1:3       73.5  -1.76 -2.46
MgO        (1 1 0)     (0 0 1)                       1:6       74.4  -1.19 -1.90
BaF2       (1 1 0)     (0 0 1)                       1:3       80.6  +2.90 +2.16
substrates that match: 3 of 29
```

```
F1-15: P1, a b c 7.356 10.421 12.721, angles 114.2 106.4 90.0, from DFT
substrate  face        film plane  cells, film:substrate  area (Å²)  film's strains (%)
InP        (1 1 0)     (0 0 1)                       1:3       73.5  -1.99 -2.16
MgO        (1 1 0)     (0 0 1)                       1:6       74.4  -1.42 -1.60
BaF2       (1 1 0)     (0 0 1)                       1:3       80.6  +2.66 +2.48
substrates that match: 3 of 29
```

```
S349: P1, a b c 7.358 10.380 12.720, angles 66.0 73.3 89.9, from DFT
substrate  face        film plane  cells, film:substrate  area (Å²)  film's strains (%)
InP        (1 1 0)     (0 0 1)                       1:3       73.5  -1.75 -2.04
MgO        (1 1 0)     (0 0 1)                       1:6       74.4  -1.18 -1.48
BaF2       (1 1 0)     (0 0 1)                       1:3       80.6  +2.91 +2.60
substrates that match: 3 of 29
```

```
S167: P1, a b c 7.339 10.464 12.714, angles 114.2 106.6 90.2, from DFT
substrate  face        film plane  cells, film:substrate  area (Å²)  film's strains (%)
InP        (1 1 0)     (0 0 1)                       1:3       73.5  -1.73 -2.58
MgO        (1 1 0)     (0 0 1)                       1:6       74.4  -1.16 -2.02
BaF2       (1 1 0)     (0 0 1)                       1:3       80.6  +2.93 +2.04
substrates that match: 3 of 29
```

```
S175: P1, a b c 7.341 10.474 12.741, angles 114.2 106.3 90.0, from DFT
substrate  face        film plane  cells, film:substrate  area (Å²)  film's strains (%)
InP        (1 1 0)     (0 0 1)                       1:3       73.5  -1.79 -2.66
MgO        (1 1 0)     (0 0 1)                       1:6       74.4  -1.22 -2.09
BaF2       (1 1 0)     (0 0 1)                       1:3       80.6  +2.87 +1.96
substrates that match: 3 of 29
```

```
S294: P1, a b c 7.353 10.421 12.709, angles 114.1 106.4 90.1, from DFT
substrate  face        film plane  cells, film:substrate  area (Å²)  film's strains (%)
InP        (1 1 0)     (0 0 1)                       1:3       73.5  -1.92 -2.19
MgO        (1 1 0)     (0 0 1)                       1:6       74.4  -1.35 -1.63
BaF2       (1 1 0)     (0 0 1)                       1:3       80.6  +2.73 +2.45
substrates that match: 3 of 29
```

```
S340: P1, a b c 7.408 10.374 12.753, angles 113.9 106.7 90.1, from DFT
substrate  face        film plane  cells, film:substrate  area (Å²)  film's strains (%)
InP        (1 1 0)     (0 0 1)                       1:3       73.5  -1.72 -2.69
MgO        (1 1 0)     (0 0 1)                       1:6       74.4  -1.15 -2.12
BaF2       (1 1 0)     (0 0 1)                       1:3       80.6  +2.95 +1.93
substrates that match: 3 of 29
```

Those substrates' conventional cells, in Å, as relaxed in r²SCAN+rVV10:
```
InP      F-43m     5.887 5.887 5.887
MgO      Fm-3m     4.187 4.187 4.187
BaF2     Fm-3m     6.166 6.166 6.166
```
